# The electronic properties of each polymorph of RbCu2BO3

The nominal charges in RbCu2BO3 are Rb +1, Cu +1, B +3 and O -2. A search with a learned interatomic potential found its low states, of which a few were chosen to stand for the rest. The states were relaxed in DFT (VASP 6.6.1, r²SCAN+rVV10, PAW, a cutoff of 600 eV, no spin-orbit coupling and no U), keeping their symmetry. They were picked by the potential's energies, as the lowest states of the close polymorphs and of some unlike ones, so some low states are left out. The relaxations used a coarser k-mesh than the final energies and bands. A structure is given by its space group, its conventional cell in Å and degrees, and one atom of each site, with its Wyckoff position and fractional coordinates. Wave vectors and meshes refer to the primitive cell that was calculated, which isn't always the one printed. An atom's neighbours are those within 1.2 times the distance of its nearest, with each distance scaled by the two atoms' covalent radii, and any within the sum of those radii.

The states, with their space group (at a looser tolerance than in the listed structures), their energy in meV per atom above the lowest in DFT and in the learned potential, their volume in Å³/atom, and their r²SCAN+rVV10 gap in eV:
S3 (an ordered state), C2221: 0.0, +1.1, 16.03, 1.84 (4.15 in the hybrid)
S13 (an ordered state), P21/c: +4.3, +11.6, 16.56, 2.17 (4.60 in the hybrid)
S2 (an ordered state), Pbam: +7.2, +0.1, 16.75, 1.93 (4.23 in the hybrid)
S1 (an ordered state), Cmce: +9.2, 0.0, 17.19, 2.02 (4.48 in the hybrid)
S6 (an ordered state), P-62m: +10.0, +5.3, 16.40, 2.06 (4.42 in the hybrid)
S4 (an ordered state), Imma: +13.7, +2.0, 17.29, 1.58 (4.06 in the hybrid)
S7 (an ordered state), P63/mcm: +13.8, +7.1, 16.89, 2.13 (4.38 in the hybrid)
S5 (an ordered state), Pmma: +14.0, +2.7, 17.26, 1.47 (3.98 in the hybrid)
S73 (an ordered state), P21212: +15.2, +19.8, 14.80, 1.83 (4.33 in the hybrid)
S8 (an ordered state), P1: +18.3, +8.8, 17.16, 1.67 (4.14 in the hybrid)
S91 (an ordered state), Pbam: +36.6, +21.4, 18.19, 1.44 (3.46 in the hybrid)
The hybrid's share of exact exchange is 1/ε∞. For S1, S73, S91, S2, S4, S5, S6, S8 and S7 it was taken from another low structure's ε∞. Any other ordering takes its framework's.

The polymorphs in DFT, with the static energy of the lowest state calculated for each, in meV per atom above the lowest of all and then against the competing mixture:
S3: 0.0, +99.2
S13: +4.3, +103.5
S2: +7.2, +106.4
S1: +9.2, +108.3
S6: +10.0, +109.1
S4: +13.7, +112.9
S7: +13.8, +112.9
S5: +14.0, +113.1
S73: +15.2, +114.4
S8: +18.3, +117.5
S91: +36.6, +135.7
In static DFT RbCu2BO3 lies 99.2 meV/atom above Cu2O and RbBO2, which are DFT's lowest mixture of the solids that the potential put in a mixture at any temperature. With the potential's free energies shifted by DFT, the lowest polymorph with DFT and its free energy above the products in meV per atom are S3 at +99.6 at 100 K, S3 at +99.2 at 300 K, S3 at +98.9 at 450 K, S3 at +98.7 at 600 K and S3 at +98.4 at 900 K. On that basis, at 100, 300, 450, 600 and 900 K RbCu2BO3 is unstable, and would split into Cu2O and RbBO2.

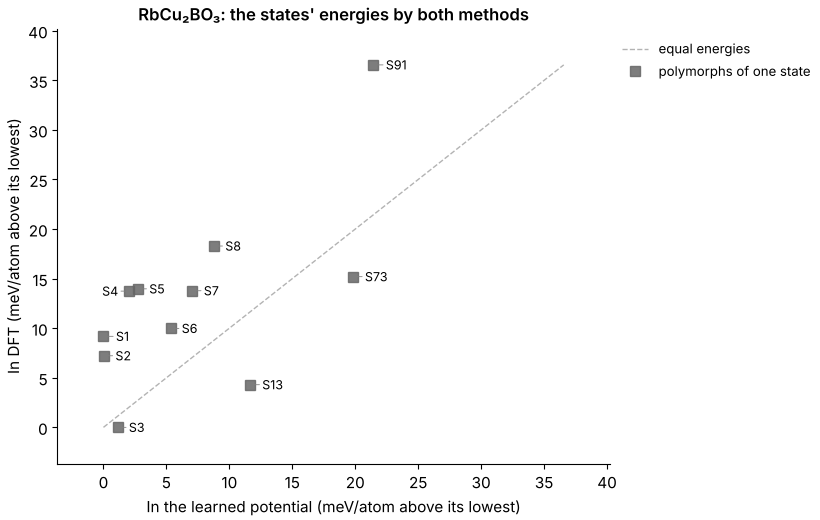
The static energies of the 11 states relaxed in r²SCAN+rVV10 against the learned potential's, by polymorph. DFT puts S3 lowest, and the potential's lowest of these, S1, 9.2 meV/atom above it. After a common shift the two differ by 6.8 meV/atom, as a root mean square.

## Each polymorph's properties

The polymorphs' properties are for static structures, with no thermal expansion and no shift of the gap by vibrations.

Polymorph S3, which is taken as one ordered structure:
volume: 16.03 Å³/atom
r²SCAN+rVV10 gap: 1.845 eV
r²SCAN+rVV10 direct gap: 1.845 eV
gap in the hybrid: 4.154 eV
mean inverse hole mass: 0.68 per electron mass
mean inverse electron mass: 1.00 per electron mass
framework's ε∞: 3.50

Polymorph S13, which is taken as one ordered structure:
volume: 16.56 Å³/atom
r²SCAN+rVV10 gap: 2.165 eV
r²SCAN+rVV10 direct gap: 2.165 eV
gap in the hybrid: 4.596 eV
mean inverse hole mass: 0.33 per electron mass
mean inverse electron mass: 0.85 per electron mass
framework's ε∞: 3.36

Polymorph S2, which is taken as one ordered structure:
volume: 16.75 Å³/atom
r²SCAN+rVV10 gap: 1.930 eV
r²SCAN+rVV10 direct gap: 2.001 eV
gap in the hybrid: 4.225 eV
mean inverse hole mass: 0.73 per electron mass
mean inverse electron mass: 0.98 per electron mass

Polymorph S1, which is taken as one ordered structure:
volume: 17.19 Å³/atom
r²SCAN+rVV10 gap: 2.020 eV
r²SCAN+rVV10 direct gap: 2.064 eV
gap in the hybrid: 4.479 eV
mean inverse hole mass: 0.69 per electron mass
mean inverse electron mass: 0.86 per electron mass

Polymorph S6, which is taken as one ordered structure:
volume: 16.40 Å³/atom
r²SCAN+rVV10 gap: 2.063 eV
r²SCAN+rVV10 direct gap: 2.155 eV
gap in the hybrid: 4.418 eV
mean inverse hole mass: 0.60 per electron mass
mean inverse electron mass: 0.57 per electron mass

Polymorph S4, which is taken as one ordered structure:
volume: 17.29 Å³/atom
r²SCAN+rVV10 gap: 1.585 eV
r²SCAN+rVV10 direct gap: 1.585 eV
gap in the hybrid: 4.060 eV
mean inverse hole mass: 0.77 per electron mass
mean inverse electron mass: 1.12 per electron mass

Polymorph S7, which is taken as one ordered structure:
volume: 16.89 Å³/atom
r²SCAN+rVV10 gap: 2.126 eV
r²SCAN+rVV10 direct gap: 2.126 eV
gap in the hybrid: 4.377 eV
mean inverse hole mass: 0.56 per electron mass
mean inverse electron mass: 1.24 per electron mass

Polymorph S5, which is taken as one ordered structure:
volume: 17.26 Å³/atom
r²SCAN+rVV10 gap: 1.466 eV
r²SCAN+rVV10 direct gap: 1.601 eV
gap in the hybrid: 3.977 eV
mean inverse hole mass: 0.71 per electron mass
mean inverse electron mass: 1.10 per electron mass

Polymorph S73, which is taken as one ordered structure:
volume: 14.80 Å³/atom
r²SCAN+rVV10 gap: 1.835 eV
r²SCAN+rVV10 direct gap: 1.836 eV
gap in the hybrid: 4.329 eV
mean inverse hole mass: 0.66 per electron mass
mean inverse electron mass: 1.11 per electron mass

Polymorph S8, which is taken as one ordered structure:
volume: 17.16 Å³/atom
r²SCAN+rVV10 gap: 1.671 eV
r²SCAN+rVV10 direct gap: 1.849 eV
gap in the hybrid: 4.144 eV
mean inverse hole mass: -0.22 per electron mass (negative, so the band's curvature isn't resolved)
mean inverse electron mass: 0.85 per electron mass

Polymorph S91, which is taken as one ordered structure:
volume: 18.19 Å³/atom
r²SCAN+rVV10 gap: 1.440 eV
r²SCAN+rVV10 direct gap: 1.826 eV
gap in the hybrid: 3.464 eV
mean inverse hole mass: 0.51 per electron mass
mean inverse electron mass: 0.76 per electron mass

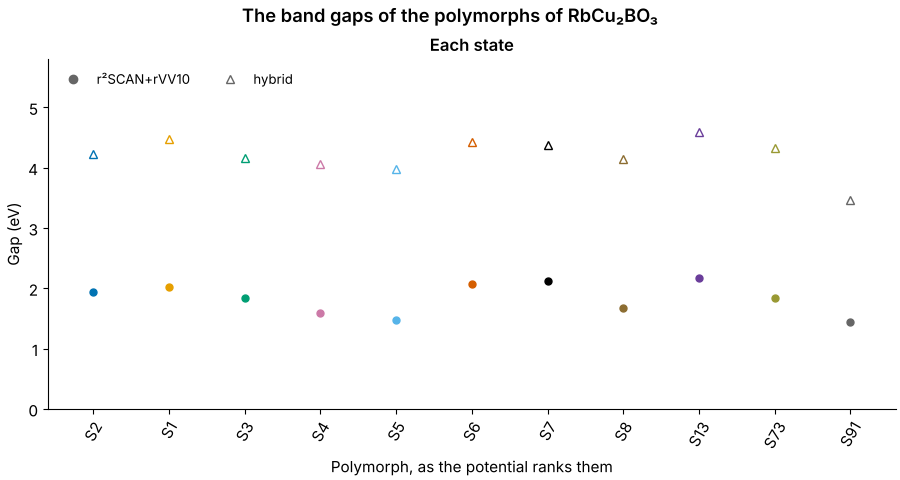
The gaps of each polymorph's states that have DFT, with the hybrid's as triangles; in r²SCAN+rVV10 S2 has 1.93 eV.

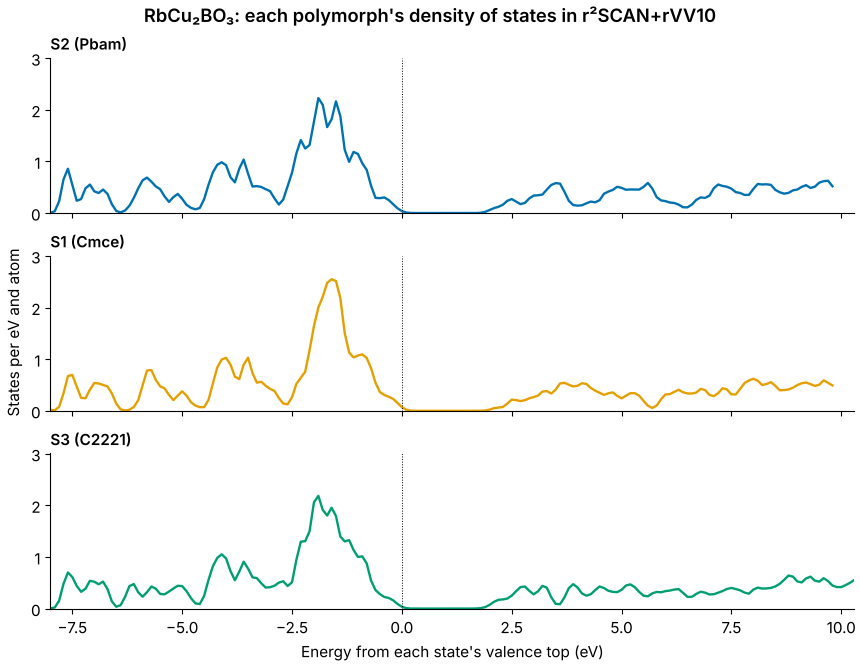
The density of states of S2, S1 and S3, the lowest 3 polymorphs in the potential at 300 K that have DFT. Each state's valence top is put at 0, and each is smeared by 0.1 eV.
